# Bound pairs of defects: Sr2CdSi6Pb3O18, polymorph F1

The nominal charges in Sr2CdSi6Pb3O18 are Sr +2, Cd +2, Si +4, Pb +2 and O -2.

Defects of opposite charge attract, and two antisites that undo each other can sit side by side. So the cheapest neutral exchanges or pairs of vacancies were put in one cell and relaxed, the first on its chosen site and the second on the nearest site of its kind. A vacancy near its own interstitial wasn't tried. Such a pair may heal, but where it doesn't it can be much cheaper than the two apart. Such a cell is neutral, but its dipole still meets its images. That is taken away as for two point charges, of the size that the two have when apart, in the static permittivity, and half of it joins the error bar, taken at their nominal charges if those are larger.

The supercell of 120 atoms, the settings of VASP's r²SCAN+rVV10, the formation energy and the crystal's chemical potentials are those of the native point defects. There the perfect cell's energy was −1815.5716 eV, and HSE06's band edges gave E_v = 2.305 eV and a gap of 5.03 eV.

## The Pb-on-Sr antisite with the Sr-on-Pb antisite

The two sites are 3.74 Å apart in the perfect crystal. VASP printed this energy after each step of the relaxation, in eV, and then these last iterations.

```
   1 F= -.18151610E+04 E0= -.18151610E+04  d E =-.216151E-46
   1 F= -.18142311E+04 E0= -.18142311E+04  d E =-.181423E+04
   2 F= -.18153957E+04 E0= -.18153957E+04  d E =-.181540E+04
   3 F= -.18151879E+04 E0= -.18151879E+04  d E =-.181519E+04
   4 F= -.18154873E+04 E0= -.18154873E+04  d E =-.181549E+04
   5 F= -.18153876E+04 E0= -.18153876E+04  d E =-.181539E+04
   6 F= -.18154836E+04 E0= -.18154836E+04  d E =-.181548E+04
   7 F= -.18154919E+04 E0= -.18154919E+04  d E =-.181549E+04
   8 F= -.18154644E+04 E0= -.18154644E+04  d E =-.181546E+04
   9 F= -.18155239E+04 E0= -.18155239E+04  d E =-.181552E+04
  10 F= -.18154796E+04 E0= -.18154796E+04  d E =-.181548E+04
  11 F= -.18155242E+04 E0= -.18155242E+04  d E =-.181552E+04
  12 F= -.18155201E+04 E0= -.18155201E+04  d E =-.181552E+04
  13 F= -.18155256E+04 E0= -.18155256E+04  d E =-.181553E+04
  14 F= -.18155182E+04 E0= -.18155182E+04  d E =-.181552E+04
  15 F= -.18155244E+04 E0= -.18155244E+04  d E =-.181552E+04
  16 F= -.18155109E+04 E0= -.18155109E+04  d E =-.181551E+04
   1 F= -.18155108E+04 E0= -.18155108E+04  d E =-.160322E-51

       N       E                     dE             d eps       ncg     rms          rms(c)
DAV:   1    -0.181551083367E+04   -0.18155E+04   -0.13622E-03   664   0.129E-01    0.621E-02
DAV:   2    -0.181551074191E+04    0.91765E-04   -0.40163E-04   448   0.686E-02    0.381E-02
DAV:   3    -0.181551074595E+04   -0.40389E-05   -0.56534E-04   560   0.529E-02    0.197E-02
DAV:   4    -0.181551075509E+04   -0.91413E-05   -0.10671E-04   448   0.326E-02
   1 F= -.18155108E+04 E0= -.18155108E+04  d E =-.160322E-51

  free  energy   TOTEN  =     -1815.51075509 eV
  energy  without entropy=    -1815.51075509  energy(sigma->0) =    -1815.51075509
```

With the other k-point the same atoms gave this.

```
   1 F= -.18154804E+04 E0= -.18154804E+04  d E =-.885250E-52
```

Among the native defects, the two relaxed states gave these values.

| State | E_defect − E_perfect (eV) | Far atoms' constant (V) | E_corr (eV) | E_f against the pure elements, at E_F = 0 (eV) |
|---|---|---|---|---|
| Pb-on-Sr antisite at 0 | −36.321 | 0.000 | 0.000 | 4.75 |
| Sr-on-Pb antisite at 0 | 36.419 | 0.000 | 0.000 | −4.65 |

The pair's cell lies −1815.5108 − (−1815.5716) = 0.061 eV from the perfect one, and its largest force ended at 0.245 eV/Å. The relaxation and the second sampling of k took 30 min of wall time on 16 CPU cores. Far apart the two are cheapest at charges 0 and 0, where they cost (−36.321) + (0.000) + (36.419) + (0.000) = 0.098 eV, counting each one's difference and its correction. Their binding energy is 0.098 − (0.061) = 0.04 ± 0.04 eV, where a positive value means that they attract. The error bar covers the k-points, the corrections and the three relaxations, and leaves out strain between images and the functional. An exchange adds and removes nothing, so the pair costs 0.06 eV under any conditions.

## The Cd-on-Sr antisite with the Sr-on-Cd antisite

The two sites are 3.61 Å apart in the perfect crystal. VASP printed this energy after each step of the relaxation, in eV, and then these last iterations.

```
   1 F= -.18141538E+04 E0= -.18141538E+04  d E =-.163704E-51
   1 F= -.18149235E+04 E0= -.18149235E+04  d E =-.181492E+04
   2 F= -.18145094E+04 E0= -.18145094E+04  d E =-.181451E+04
   3 F= -.18151972E+04 E0= -.18151972E+04  d E =-.181520E+04
   4 F= -.18148833E+04 E0= -.18148833E+04  d E =-.181488E+04
   5 F= -.18152978E+04 E0= -.18152978E+04  d E =-.181530E+04
   6 F= -.18152429E+04 E0= -.18152429E+04  d E =-.181524E+04
   7 F= -.18153362E+04 E0= -.18153362E+04  d E =-.181534E+04
   8 F= -.18152935E+04 E0= -.18152935E+04  d E =-.181529E+04
   9 F= -.18153480E+04 E0= -.18153480E+04  d E =-.181535E+04
  10 F= -.18153315E+04 E0= -.18153315E+04  d E =-.181533E+04
  11 F= -.18153494E+04 E0= -.18153494E+04  d E =-.181535E+04
  12 F= -.18153176E+04 E0= -.18153176E+04  d E =-.181532E+04
  13 F= -.18153506E+04 E0= -.18153506E+04  d E =-.181535E+04
  14 F= -.18153458E+04 E0= -.18153458E+04  d E =-.181535E+04
  15 F= -.18153499E+04 E0= -.18153499E+04  d E =-.181535E+04
  16 F= -.18153402E+04 E0= -.18153402E+04  d E =-.181534E+04
   1 F= -.18153401E+04 E0= -.18153401E+04  d E =-.228329E-13

       N       E                     dE             d eps       ncg     rms          rms(c)
DAV:   1    -0.181534019763E+04   -0.18153E+04   -0.87005E-04   608   0.115E-01    0.401E-02
DAV:   2    -0.181534017092E+04    0.26714E-04   -0.32967E-04   448   0.571E-02    0.321E-02
DAV:   3    -0.181534014699E+04    0.23928E-04   -0.13283E-04   448   0.361E-02    0.167E-02
DAV:   4    -0.181534014739E+04   -0.40293E-06   -0.12011E-04   448   0.342E-02
   1 F= -.18153401E+04 E0= -.18153401E+04  d E =-.228329E-13

  free  energy   TOTEN  =     -1815.34014739 eV
  energy  without entropy=    -1815.34014739  energy(sigma->0) =    -1815.34014739
```

With the other k-point the same atoms gave this.

```
   1 F= -.18153133E+04 E0= -.18153133E+04  d E =-.757662E-11
```

Among the native defects, the two relaxed states gave these values.

| State | E_defect − E_perfect (eV) | Far atoms' constant (V) | E_corr (eV) | E_f against the pure elements, at E_F = 0 (eV) |
|---|---|---|---|---|
| Cd-on-Sr antisite at 0 | −0.374 | 0.000 | 0.000 | 4.51 |
| Sr-on-Cd antisite at 0 | 0.662 | 0.000 | 0.000 | −4.22 |

The pair's cell lies −1815.3401 − (−1815.5716) = 0.231 eV from the perfect one, and its largest force ended at 0.242 eV/Å. The relaxation and the second sampling of k took 52 min of wall time on 16 CPU cores. Far apart the two are cheapest at charges 0 and 0, where they cost (−0.374) + (0.000) + (0.662) + (0.000) = 0.289 eV, counting each one's difference and its correction. Their binding energy is 0.289 − (0.231) = 0.06 ± 0.03 eV, where a positive value means that they attract. The error bar covers the k-points, the corrections and the three relaxations, and leaves out strain between images and the functional. An exchange adds and removes nothing, so the pair costs 0.23 eV under any conditions.

## The Cd-on-Pb antisite with the Pb-on-Cd antisite

The two sites are 3.71 Å apart in the perfect crystal. VASP printed this energy after each step of the relaxation, in eV, and then these last iterations.

```
   1 F= -.18133940E+04 E0= -.18133940E+04  d E =-.549937E-11
   1 F= -.18145557E+04 E0= -.18145557E+04  d E =-.181456E+04
   2 F= -.18140764E+04 E0= -.18140764E+04  d E =-.181408E+04
   3 F= -.18148036E+04 E0= -.18148036E+04  d E =-.181480E+04
   4 F= -.18145509E+04 E0= -.18145509E+04  d E =-.181455E+04
   5 F= -.18149017E+04 E0= -.18149017E+04  d E =-.181490E+04
   6 F= -.18147820E+04 E0= -.18147820E+04  d E =-.181478E+04
   7 F= -.18149525E+04 E0= -.18149525E+04  d E =-.181495E+04
   8 F= -.18148885E+04 E0= -.18148885E+04  d E =-.181489E+04
   9 F= -.18149662E+04 E0= -.18149662E+04  d E =-.181497E+04
  10 F= -.18149478E+04 E0= -.18149478E+04  d E =-.181495E+04
  11 F= -.18149666E+04 E0= -.18149666E+04  d E =-.181497E+04
  12 F= -.18149344E+04 E0= -.18149344E+04  d E =-.181493E+04
  13 F= -.18149716E+04 E0= -.18149716E+04  d E =-.181497E+04
  14 F= -.18149586E+04 E0= -.18149586E+04  d E =-.181496E+04
  15 F= -.18149695E+04 E0= -.18149695E+04  d E =-.181497E+04
  16 F= -.18149480E+04 E0= -.18149480E+04  d E =-.181495E+04
   1 F= -.18149694E+04 E0= -.18149694E+04  d E =-.292155E-38

       N       E                     dE             d eps       ncg     rms          rms(c)
...
DAV:   7    -0.181497498966E+04    0.18216E-02   -0.40968E-02  1216   0.518E-01    0.426E-01
DAV:   8    -0.181496930818E+04    0.56815E-02   -0.47844E-02  1064   0.654E-01    0.197E-01
DAV:   9    -0.181497048575E+04   -0.11776E-02   -0.17838E-02  1080   0.280E-01    0.262E-01
DAV:  10    -0.181496965205E+04    0.83370E-03   -0.27116E-03   840   0.121E-01    0.135E-01
DAV:  11    -0.181496949060E+04    0.16145E-03   -0.35082E-03   872   0.129E-01    0.702E-02
DAV:  12    -0.181496943111E+04    0.59488E-04   -0.47636E-04   520   0.688E-02
   1 F= -.18149694E+04 E0= -.18149694E+04  d E =-.292155E-38

  free  energy   TOTEN  =     -1814.96943111 eV
  energy  without entropy=    -1814.96943111  energy(sigma->0) =    -1814.96943111
```

With the other k-point the same atoms gave this.

```
   1 F= -.18149446E+04 E0= -.18149446E+04  d E =-.449261E-13
```

Among the native defects, the two relaxed states gave these values.

| State | E_defect − E_perfect (eV) | Far atoms' constant (V) | E_corr (eV) | E_f against the pure elements, at E_F = 0 (eV) |
|---|---|---|---|---|
| Cd-on-Pb antisite at 0 | 36.455 | 0.000 | 0.000 | 0.27 |
| Pb-on-Cd antisite at 0 | −35.646 | 0.000 | 0.000 | 0.54 |

The pair's cell lies −1814.9694 − (−1815.5716) = 0.602 eV from the perfect one, and its largest force ended at 0.189 eV/Å. The relaxation and the second sampling of k took 48 min of wall time on 16 CPU cores. Far apart the two are cheapest at charges 0 and 0, where they cost (36.455) + (0.000) + (−35.646) + (0.000) = 0.809 eV, counting each one's difference and its correction. Their binding energy is 0.809 − (0.602) = 0.21 ± 0.03 eV, where a positive value means that they attract. The error bar covers the k-points, the corrections and the three relaxations, and leaves out strain between images and the functional. An exchange adds and removes nothing, so the pair costs 0.60 eV under any conditions.

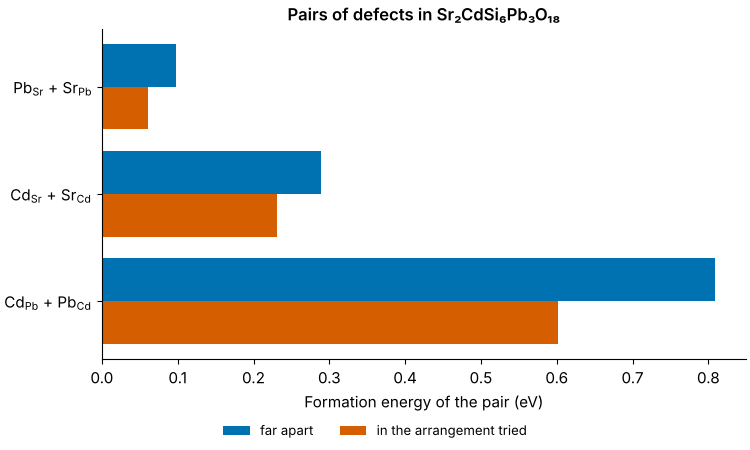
Each neutral pair's formation energy with its two defects far apart, and with the second on the nearest site of its kind to the first one's chosen site, which needn't be the closest pair in the crystal. The difference is their binding energy. A subscript is the site.

One arrangement of each pair was tried: the first defect on its chosen site, and the second on the nearest to that, which needn't be its own best. Another may bind more strongly.
